# Inelastic neutron scattering: PtPb3Cl10, polymorph S6

The nominal charges in PtPb3Cl10 are Pt +4, Pb +2 and Cl -1.

The phonons here are calculated in the learned interatomic potential that was used for the structure search.

A neutron that creates a phonon loses that phonon's energy, so the scattering at each momentum transfer Q maps the spectrum. For one mode of angular frequency ω and eigenvector e, the strength is |Σ b·exp(−Q·U·Q/2)·(Q·e)/√m|²·(n + 1)·ħ/(2ω). Σ runs over the primitive cell's N atoms, b is the natural element's coherent scattering length in pymatgen's table, U the atom's mean square displacement, m its mass and n the mode's occupation. The dynamical matrix is taken at Q with the atoms' positions in its phases, so e already holds the phase factor through which the atoms interfere. S(Q, E) is the sum of the strengths in an energy bin, averaged over the directions of Q, and divided by N and by the bin's width. Modes under 0.1 THz are left out.

## Polymorph S6

The phonons are the learned potential's, from a supercell of 224 atoms. In each of 40 shells of Q, 0.25 1/Å thick, 100 vectors were drawn at random. The table gives S(Q, E) in thousandths of fm² per meV and atom, averaged over ranges of Q in 1/Å. Empty rows are skipped. Below the optical modes the scattering comes from few of the vectors, and is the least sure. Warming fills the low modes, but its thermal factor also weakens every one-phonon line, so the warm spectrum can lie under the cold one at high energies.

| Energy (meV) | 20 K, Q 0 to 2 | 20 K, Q 2 to 4 | 20 K, Q 4 to 6 | 20 K, Q 6 to 8 | 20 K, Q 8 to 10 | 300 K, Q 2 to 10 |
| --- | --- | --- | --- | --- | --- | --- |
| 0.0 to 1.2 | 2.8 | 37.6 | 137.7 | 160.4 | 740.8 | 933.2 |
| 1.2 to 2.3 | 5.3 | 107.2 | 281.4 | 592.2 | 777.1 | 1401.0 |
| 2.3 to 3.5 | 16.6 | 258.4 | 630.4 | 1109.0 | 1662.4 | 2214.6 |
| 3.5 to 4.6 | 21.3 | 271.6 | 738.8 | 1277.8 | 1857.0 | 1984.4 |
| 4.6 to 5.8 | 15.6 | 170.0 | 423.0 | 781.0 | 1103.0 | 968.3 |
| 5.8 to 6.9 | 15.5 | 155.2 | 384.9 | 671.1 | 944.8 | 715.8 |
| 6.9 to 8.1 | 15.6 | 145.0 | 359.1 | 610.9 | 887.6 | 611.7 |
| 8.1 to 9.2 | 14.4 | 124.3 | 310.2 | 542.7 | 779.5 | 459.4 |
| 9.2 to 10.4 | 13.7 | 117.0 | 272.6 | 497.8 | 734.0 | 381.3 |
| 10.4 to 11.6 | 10.9 | 81.9 | 201.4 | 350.4 | 499.4 | 243.6 |
| 11.6 to 12.7 | 14.0 | 94.7 | 242.9 | 424.0 | 598.9 | 268.4 |
| 12.7 to 13.9 | 12.1 | 76.0 | 196.1 | 334.5 | 477.3 | 201.1 |
| 13.9 to 15.0 | 6.3 | 46.6 | 118.4 | 195.2 | 279.8 | 114.9 |
| 15.0 to 16.2 | 9.0 | 58.7 | 148.1 | 256.5 | 373.0 | 157.5 |
| 16.2 to 17.3 | 8.6 | 61.2 | 157.3 | 264.6 | 372.4 | 147.2 |
| 17.3 to 18.5 | 15.9 | 105.2 | 256.2 | 433.2 | 634.9 | 220.8 |
| 18.5 to 19.7 | 17.5 | 111.0 | 265.5 | 474.0 | 668.3 | 224.2 |
| 19.7 to 20.8 | 12.4 | 77.1 | 194.1 | 331.1 | 486.4 | 162.2 |
| 20.8 to 22.0 | 10.4 | 62.7 | 150.4 | 265.2 | 385.2 | 130.2 |
| 22.0 to 23.1 | 12.1 | 76.0 | 190.0 | 324.0 | 469.2 | 155.5 |
| 23.1 to 24.3 | 10.6 | 66.0 | 169.5 | 293.4 | 403.6 | 138.7 |
| 24.3 to 25.4 | 8.8 | 58.3 | 141.8 | 247.3 | 360.5 | 120.3 |
| 25.4 to 26.6 | 4.3 | 23.3 | 61.3 | 116.6 | 154.7 | 51.7 |
| 26.6 to 27.7 | 3.0 | 18.3 | 48.6 | 79.7 | 112.8 | 36.6 |
| 27.7 to 28.9 | 5.7 | 25.7 | 68.0 | 119.4 | 176.9 | 54.5 |
| 28.9 to 30.1 | 3.3 | 18.4 | 48.3 | 87.7 | 120.6 | 37.9 |
| 30.1 to 31.2 | 1.2 | 5.8 | 15.7 | 30.2 | 42.9 | 13.0 |
| 38.2 to 39.3 | 0.2 | 2.2 | 5.2 | 12.2 | 16.5 | 4.4 |
| 39.3 to 40.5 | 2.7 | 21.4 | 53.7 | 102.7 | 150.3 | 40.2 |
| 40.5 to 41.6 | 5.8 | 35.1 | 95.3 | 167.1 | 237.5 | 59.9 |
| 41.6 to 42.8 | 3.0 | 15.6 | 44.8 | 81.0 | 110.9 | 30.0 |
| 42.8 to 43.9 | 5.7 | 30.8 | 82.8 | 148.3 | 219.0 | 57.0 |
| 43.9 to 45.1 | 3.8 | 17.3 | 44.8 | 75.1 | 107.5 | 28.6 |

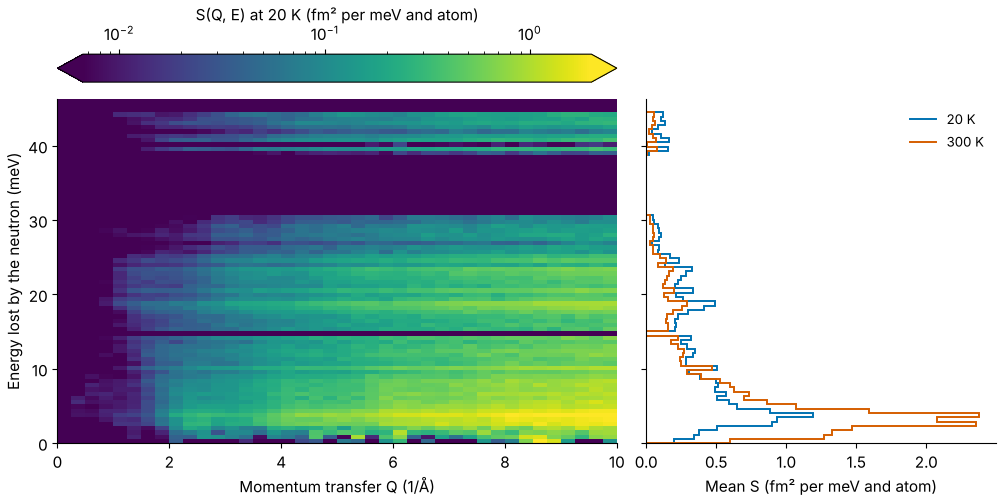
The coherent one-phonon scattering by a powder of S6 at 20 K (left, on a logarithmic scale), and its mean over Q from 2 to 10 1/Å at two temperatures (right). The speckle comes from sampling 100 vectors in each shell of Q.

These are the peaks of the mean spectrum at 20 K. A peak is a bin, 0.58 meV wide, that stands over three combined standard errors above the dip between it and any higher one. The search starts after the first bin that lies wholly above 0.1 THz, and at most the ten highest are listed.

| Energy (meV) | THz | S (fm² per meV and atom) | Standard error of S over ten batches of directions |
| --- | --- | --- | --- |
| 3.8 | 0.91 | 1.1901 | ±0.0108 |
| 6.6 | 1.61 | 0.5704 | ±0.0093 |
| 10.1 | 2.45 | 0.5080 | ±0.0070 |
| 12.4 | 3.01 | 0.3448 | ±0.0065 |
| 14.2 | 3.42 | 0.3200 | ±0.0065 |
| 18.8 | 4.54 | 0.4932 | ±0.0050 |
| 20.5 | 4.96 | 0.3338 | ±0.0037 |
| 23.4 | 5.66 | 0.3288 | ±0.0034 |
| 24.6 | 5.94 | 0.2321 | ±0.0035 |
| 40.8 | 9.86 | 0.1608 | ±0.0029 |

## Limits

As a test, six supercells were drawn from the harmonic phonons' own distribution of displacements, with zero-point motion. This is the rms force that the harmonic constants miss in them, as a share of the whole, at the first of 100, 300 and 600 K where it passes 40%. A large share need not shift an element's mean frequency much.

| T (K) | All atoms of S6 | Cl | Pt | Pb |
| --- | --- | --- | --- | --- |
| 300 | 31% | 32% | 19% | 44% |
| 600 | 44% | 44% | 27% | 58% |

The bars cover the sampling alone. Incoherent scattering, absorption, scattering by several phonons and the modes' widths are left out, as is which Q and E an instrument can reach. With the force constants interpolated between the supercell's own wave vectors, S6 has imaginary modes down to 0.06i THz, which are left out of any sum that meets them. At q = (−1/9, 0, 1/9) in the conventional cell's reciprocal axes, interpolation gives 0.06i THz, and a supercell that holds that wave vector gives 0.14 THz. So that mode is an artefact of the interpolation. In S6 44% of the rms force at 600 K isn't harmonic, so its values at that temperature and above are rough. For Pb in S6 44% of the rms force isn't harmonic at 300 K, so that element's motion is rough from there. No separate long-range electric term is added to the phonons, so the splitting of longitudinal from transverse optical modes is missing at Γ and rough near it.
